# Local structure and the atoms' vibrations: Na9CaCu9Hg6Pd2Br36, polymorph F1

The nominal charges in Na9CaCu9Hg6Pd2Br36 are Na +1, Ca +2, Cu +1, Hg +2, Pd +2 and Br -1.

The phonons here are calculated in the learned interatomic potential that was used for the structure search.

Total scattering and X-ray absorption fine structure see distances between atoms, blurred by vibration. Neighbours tend to move together, so the blur is less than their separate motions would give. For two atoms joined by the unit vector d, the mean square relative displacement is σ² = d·U₁·d + d·U₂·d − 2⟨(d·u₁)(d·u₂)⟩, where U is an atom's own mean square displacement and the last term is summed over all the phonons with their phases.

Polymorph F1's values are those of ordering F1-1 (P1, 63 atoms) alone. It stands for 99% of the weight at 300 K, which is its own and that of any other orderings that weren't calculated and are assigned to it. It is periodic, so disorder among the sites isn't included.

## Polymorph F1

The phonons are the learned potential's, from a supercell of 1764 atoms and a mesh of 6×6×6 wave vectors. Distances are those of its static structure, with no thermal expansion.

### Near contacts

Each row is a set of contacts that symmetry makes equal, in the first shell of its two elements. Two elements are listed if their shortest distance is within 1.25 times the larger of their nearest-neighbour distances. A shell ends at the widest gap in their distances that begins within 1.35 times the shortest. σ² is in Å². The last column is the share of the two atoms' separate motion at 300 K that their moving together removes.

| Pair | Length (Å) | In the primitive cell | σ² at 20 K | σ² at 100 K | σ² at 200 K | σ² at 300 K | σ² at 450 K | σ² at 600 K | Correlation |
| --- | --- | --- | --- | --- | --- | --- | --- | --- | --- |
| Na–Cu | 3.523 | 1 | 0.0108 | 0.0230 | 0.0426 | 0.0629 | 0.0937 | 0.1246 | 37% |
| Na–Cu | 3.526 | 1 | 0.0087 | 0.0169 | 0.0306 | 0.0450 | 0.0668 | 0.0887 | 35% |
| Na–Cu | 3.632 | 1 | 0.0094 | 0.0195 | 0.0358 | 0.0527 | 0.0784 | 0.1043 | 27% |
| Na–Cu | 3.695 | 1 | 0.0087 | 0.0166 | 0.0299 | 0.0438 | 0.0651 | 0.0864 | 35% |
| Na–Cu | 3.710 | 1 | 0.0092 | 0.0178 | 0.0324 | 0.0476 | 0.0707 | 0.0940 | 28% |
| Na–Br | 2.825 | 1 | 0.0053 | 0.0068 | 0.0106 | 0.0150 | 0.0219 | 0.0289 | 75% |
| Na–Br | 2.827 | 1 | 0.0053 | 0.0069 | 0.0108 | 0.0153 | 0.0224 | 0.0295 | 71% |
| Na–Br | 2.844 | 1 | 0.0055 | 0.0073 | 0.0116 | 0.0164 | 0.0240 | 0.0318 | 70% |
| Na–Br | 2.846 | 1 | 0.0056 | 0.0072 | 0.0115 | 0.0163 | 0.0239 | 0.0315 | 75% |
| Na–Br | 2.854 | 1 | 0.0059 | 0.0078 | 0.0126 | 0.0180 | 0.0264 | 0.0349 | 65% |
| Na–Br | 2.856 | 1 | 0.0057 | 0.0077 | 0.0124 | 0.0177 | 0.0259 | 0.0343 | 69% |
| Na–Br | 2.864 | 1 | 0.0062 | 0.0083 | 0.0135 | 0.0194 | 0.0284 | 0.0376 | 74% |
| Na–Br | 2.865 | 1 | 0.0058 | 0.0078 | 0.0126 | 0.0180 | 0.0264 | 0.0349 | 70% |
| Na–Br | 2.870 | 1 | 0.0060 | 0.0081 | 0.0132 | 0.0188 | 0.0276 | 0.0365 | 69% |
| Na–Br | 2.871 | 1 | 0.0057 | 0.0076 | 0.0122 | 0.0173 | 0.0254 | 0.0336 | 70% |
| Na–Br | 2.882 | 1 | 0.0060 | 0.0081 | 0.0132 | 0.0189 | 0.0278 | 0.0367 | 72% |
| Na–Br | 2.883 | 1 | 0.0061 | 0.0085 | 0.0140 | 0.0201 | 0.0295 | 0.0390 | 66% |
| Na–Br | 2.883 | 1 | 0.0060 | 0.0084 | 0.0137 | 0.0197 | 0.0289 | 0.0382 | 66% |
| Na–Br | 2.884 | 1 | 0.0060 | 0.0083 | 0.0136 | 0.0195 | 0.0286 | 0.0379 | 71% |
| Na–Br | 2.886 | 1 | 0.0058 | 0.0081 | 0.0132 | 0.0189 | 0.0277 | 0.0367 | 64% |
| Na–Br | 2.887 | 1 | 0.0060 | 0.0082 | 0.0133 | 0.0191 | 0.0280 | 0.0370 | 66% |
| Na–Br | 2.892 | 1 | 0.0063 | 0.0084 | 0.0137 | 0.0196 | 0.0288 | 0.0380 | 65% |
| Na–Br | 2.903 | 1 | 0.0065 | 0.0091 | 0.0151 | 0.0218 | 0.0320 | 0.0424 | 65% |
| Na–Br | 2.907 | 1 | 0.0066 | 0.0090 | 0.0148 | 0.0213 | 0.0314 | 0.0415 | 67% |
| Na–Br | 2.910 | 1 | 0.0064 | 0.0088 | 0.0146 | 0.0210 | 0.0308 | 0.0408 | 67% |
| Na–Br | 2.915 | 1 | 0.0061 | 0.0083 | 0.0136 | 0.0195 | 0.0287 | 0.0379 | 65% |
| Na–Br | 2.918 | 1 | 0.0066 | 0.0093 | 0.0154 | 0.0222 | 0.0328 | 0.0434 | 57% |
| Na–Br | 2.920 | 1 | 0.0069 | 0.0103 | 0.0176 | 0.0255 | 0.0376 | 0.0498 | 68% |
| Na–Br | 2.924 | 1 | 0.0068 | 0.0098 | 0.0166 | 0.0240 | 0.0353 | 0.0468 | 70% |
| Na–Br | 2.926 | 1 | 0.0068 | 0.0097 | 0.0164 | 0.0236 | 0.0348 | 0.0461 | 54% |
| Na–Br | 2.933 | 1 | 0.0064 | 0.0092 | 0.0154 | 0.0222 | 0.0327 | 0.0434 | 63% |
| Na–Br | 2.935 | 1 | 0.0071 | 0.0102 | 0.0172 | 0.0249 | 0.0368 | 0.0487 | 57% |
| Na–Br | 2.936 | 1 | 0.0067 | 0.0096 | 0.0161 | 0.0233 | 0.0343 | 0.0454 | 63% |
| Na–Br | 2.939 | 1 | 0.0067 | 0.0101 | 0.0171 | 0.0247 | 0.0364 | 0.0483 | 65% |
| Na–Br | 2.940 | 1 | 0.0069 | 0.0101 | 0.0172 | 0.0248 | 0.0366 | 0.0485 | 55% |
| Na–Br | 2.941 | 1 | 0.0068 | 0.0100 | 0.0169 | 0.0245 | 0.0361 | 0.0479 | 64% |
| Na–Br | 2.943 | 1 | 0.0065 | 0.0092 | 0.0153 | 0.0220 | 0.0323 | 0.0428 | 63% |
| Na–Br | 2.943 | 1 | 0.0068 | 0.0103 | 0.0175 | 0.0253 | 0.0373 | 0.0494 | 58% |
| Na–Br | 2.949 | 1 | 0.0068 | 0.0100 | 0.0169 | 0.0245 | 0.0361 | 0.0479 | 60% |
| Na–Br | 2.958 | 1 | 0.0070 | 0.0105 | 0.0179 | 0.0260 | 0.0383 | 0.0508 | 58% |
| Na–Br | 2.960 | 1 | 0.0071 | 0.0104 | 0.0177 | 0.0256 | 0.0377 | 0.0500 | 53% |
| Na–Br | 2.968 | 1 | 0.0072 | 0.0107 | 0.0184 | 0.0266 | 0.0393 | 0.0521 | 63% |
| Na–Br | 2.979 | 1 | 0.0075 | 0.0115 | 0.0200 | 0.0290 | 0.0429 | 0.0569 | 51% |
| Na–Br | 2.980 | 1 | 0.0070 | 0.0106 | 0.0181 | 0.0262 | 0.0387 | 0.0513 | 51% |
| Na–Br | 2.980 | 1 | 0.0072 | 0.0109 | 0.0186 | 0.0270 | 0.0399 | 0.0529 | 54% |
| Na–Br | 2.987 | 1 | 0.0073 | 0.0112 | 0.0192 | 0.0279 | 0.0413 | 0.0548 | 49% |
| Na–Br | 2.988 | 1 | 0.0076 | 0.0116 | 0.0200 | 0.0292 | 0.0431 | 0.0572 | 51% |
| Na–Br | 2.989 | 1 | 0.0078 | 0.0122 | 0.0213 | 0.0310 | 0.0459 | 0.0609 | 47% |
| Na–Br | 3.005 | 1 | 0.0074 | 0.0112 | 0.0193 | 0.0280 | 0.0413 | 0.0548 | 53% |
| Na–Br | 3.009 | 1 | 0.0077 | 0.0125 | 0.0218 | 0.0317 | 0.0470 | 0.0624 | 53% |
| Na–Br | 3.014 | 1 | 0.0081 | 0.0143 | 0.0255 | 0.0374 | 0.0554 | 0.0736 | 52% |
| Na–Br | 3.022 | 1 | 0.0075 | 0.0122 | 0.0212 | 0.0309 | 0.0458 | 0.0607 | 47% |
| Na–Br | 3.030 | 1 | 0.0075 | 0.0117 | 0.0202 | 0.0294 | 0.0435 | 0.0577 | 48% |
| Na–Br | 3.033 | 1 | 0.0077 | 0.0124 | 0.0217 | 0.0316 | 0.0468 | 0.0621 | 50% |
| Na–Br | 3.034 | 1 | 0.0079 | 0.0125 | 0.0218 | 0.0318 | 0.0471 | 0.0625 | 50% |
| Na–Br | 3.041 | 1 | 0.0086 | 0.0139 | 0.0247 | 0.0361 | 0.0535 | 0.0710 | 55% |
| Na–Br | 3.048 | 1 | 0.0082 | 0.0152 | 0.0272 | 0.0399 | 0.0593 | 0.0788 | 45% |
| Na–Br | 3.071 | 1 | 0.0083 | 0.0147 | 0.0263 | 0.0385 | 0.0571 | 0.0759 | 40% |
| Na–Br | 3.088 | 1 | 0.0097 | 0.0178 | 0.0323 | 0.0476 | 0.0707 | 0.0940 | 40% |
| Na–Hg | 3.499 | 1 | 0.0059 | 0.0107 | 0.0189 | 0.0276 | 0.0409 | 0.0542 | 43% |
| Na–Hg | 3.699 | 1 | 0.0068 | 0.0127 | 0.0228 | 0.0335 | 0.0497 | 0.0660 | 50% |
| Na–Hg | 3.707 | 1 | 0.0064 | 0.0121 | 0.0215 | 0.0315 | 0.0467 | 0.0620 | 43% |
| Na–Hg | 3.793 | 1 | 0.0067 | 0.0128 | 0.0230 | 0.0337 | 0.0500 | 0.0664 | 44% |
| Na–Hg | 3.823 | 1 | 0.0081 | 0.0166 | 0.0305 | 0.0450 | 0.0669 | 0.0890 | 40% |
| Na–Hg | 3.855 | 1 | 0.0066 | 0.0130 | 0.0234 | 0.0344 | 0.0510 | 0.0678 | 38% |
| Na–Hg | 3.904 | 1 | 0.0067 | 0.0130 | 0.0234 | 0.0343 | 0.0508 | 0.0675 | 44% |
| Na–Hg | 3.926 | 1 | 0.0073 | 0.0147 | 0.0267 | 0.0392 | 0.0583 | 0.0774 | 38% |
| Na–Hg | 4.008 | 1 | 0.0071 | 0.0139 | 0.0251 | 0.0368 | 0.0547 | 0.0727 | 38% |
| Na–Hg | 4.050 | 1 | 0.0077 | 0.0174 | 0.0322 | 0.0475 | 0.0707 | 0.0940 | 35% |
| Na–Hg | 4.110 | 1 | 0.0073 | 0.0149 | 0.0271 | 0.0399 | 0.0592 | 0.0787 | 40% |
| Na–Hg | 4.198 | 1 | 0.0076 | 0.0156 | 0.0285 | 0.0419 | 0.0623 | 0.0829 | 34% |
| Na–Hg | 4.216 | 1 | 0.0101 | 0.0267 | 0.0506 | 0.0752 | 0.1122 | 0.1494 | 34% |
| Na–Hg | 4.246 | 1 | 0.0075 | 0.0148 | 0.0269 | 0.0395 | 0.0587 | 0.0781 | 39% |
| Na–Hg | 4.248 | 1 | 0.0099 | 0.0272 | 0.0517 | 0.0767 | 0.1146 | 0.1525 | 29% |
| Na–Hg | 4.498 | 1 | 0.0080 | 0.0183 | 0.0338 | 0.0499 | 0.0744 | 0.0989 | 33% |
| Na–Hg | 4.543 | 1 | 0.0079 | 0.0184 | 0.0341 | 0.0504 | 0.0750 | 0.0997 | 29% |
| Ca–Br | 2.813 | 1 | 0.0031 | 0.0037 | 0.0055 | 0.0076 | 0.0110 | 0.0145 | 86% |
| Ca–Br | 2.849 | 1 | 0.0034 | 0.0042 | 0.0064 | 0.0090 | 0.0131 | 0.0172 | 78% |
| Ca–Br | 2.863 | 1 | 0.0034 | 0.0042 | 0.0064 | 0.0090 | 0.0130 | 0.0172 | 79% |
| Ca–Br | 2.873 | 1 | 0.0035 | 0.0045 | 0.0070 | 0.0098 | 0.0143 | 0.0189 | 76% |
| Ca–Br | 2.935 | 1 | 0.0038 | 0.0050 | 0.0079 | 0.0113 | 0.0165 | 0.0218 | 74% |
| Ca–Br | 2.936 | 1 | 0.0038 | 0.0052 | 0.0084 | 0.0119 | 0.0175 | 0.0231 | 79% |
| Cu–Cu | 2.665 | 1 | 0.0054 | 0.0102 | 0.0187 | 0.0275 | 0.0409 | 0.0543 | 61% |
| Cu–Br | 2.360 | 1 | 0.0025 | 0.0030 | 0.0046 | 0.0064 | 0.0093 | 0.0123 | 89% |
| Cu–Br | 2.372 | 1 | 0.0026 | 0.0033 | 0.0051 | 0.0073 | 0.0106 | 0.0139 | 92% |
| Cu–Br | 2.384 | 1 | 0.0027 | 0.0034 | 0.0054 | 0.0076 | 0.0111 | 0.0146 | 88% |
| Cu–Br | 2.395 | 1 | 0.0028 | 0.0037 | 0.0058 | 0.0082 | 0.0120 | 0.0159 | 87% |
| Cu–Br | 2.397 | 1 | 0.0028 | 0.0037 | 0.0059 | 0.0084 | 0.0123 | 0.0162 | 88% |
| Cu–Br | 2.407 | 1 | 0.0030 | 0.0043 | 0.0072 | 0.0103 | 0.0151 | 0.0200 | 81% |
| Cu–Br | 2.408 | 1 | 0.0030 | 0.0043 | 0.0071 | 0.0101 | 0.0149 | 0.0197 | 85% |
| Cu–Br | 2.409 | 1 | 0.0029 | 0.0038 | 0.0062 | 0.0088 | 0.0129 | 0.0170 | 85% |
| Cu–Br | 2.410 | 1 | 0.0030 | 0.0042 | 0.0069 | 0.0100 | 0.0146 | 0.0194 | 89% |
| Cu–Br | 2.411 | 1 | 0.0030 | 0.0043 | 0.0070 | 0.0101 | 0.0148 | 0.0196 | 86% |
| Cu–Br | 2.421 | 1 | 0.0030 | 0.0039 | 0.0063 | 0.0091 | 0.0133 | 0.0175 | 87% |
| Cu–Br | 2.423 | 1 | 0.0031 | 0.0044 | 0.0072 | 0.0104 | 0.0153 | 0.0202 | 85% |
| Cu–Br | 2.425 | 1 | 0.0029 | 0.0038 | 0.0061 | 0.0087 | 0.0127 | 0.0168 | 85% |
| Cu–Br | 2.430 | 1 | 0.0030 | 0.0041 | 0.0067 | 0.0096 | 0.0140 | 0.0186 | 86% |
| Cu–Br | 2.433 | 1 | 0.0032 | 0.0046 | 0.0077 | 0.0110 | 0.0162 | 0.0215 | 83% |
| Cu–Br | 2.433 | 1 | 0.0031 | 0.0042 | 0.0068 | 0.0097 | 0.0143 | 0.0189 | 85% |
| Cu–Br | 2.450 | 1 | 0.0032 | 0.0044 | 0.0073 | 0.0104 | 0.0153 | 0.0203 | 80% |
| Cu–Br | 2.461 | 1 | 0.0037 | 0.0058 | 0.0100 | 0.0145 | 0.0214 | 0.0284 | 81% |
| Cu–Br | 2.469 | 1 | 0.0038 | 0.0068 | 0.0121 | 0.0177 | 0.0262 | 0.0347 | 76% |
| Cu–Br | 2.475 | 1 | 0.0037 | 0.0058 | 0.0101 | 0.0147 | 0.0217 | 0.0288 | 82% |
| Cu–Br | 2.481 | 1 | 0.0037 | 0.0058 | 0.0101 | 0.0147 | 0.0217 | 0.0288 | 75% |
| Cu–Br | 2.492 | 1 | 0.0039 | 0.0064 | 0.0112 | 0.0164 | 0.0243 | 0.0322 | 77% |
| Cu–Br | 2.492 | 1 | 0.0038 | 0.0062 | 0.0108 | 0.0158 | 0.0233 | 0.0310 | 79% |
| Cu–Br | 2.495 | 1 | 0.0038 | 0.0059 | 0.0102 | 0.0148 | 0.0219 | 0.0291 | 75% |
| Cu–Br | 2.495 | 1 | 0.0039 | 0.0059 | 0.0102 | 0.0148 | 0.0219 | 0.0290 | 81% |
| Cu–Br | 2.498 | 1 | 0.0040 | 0.0072 | 0.0128 | 0.0187 | 0.0278 | 0.0369 | 70% |
| Cu–Br | 2.501 | 1 | 0.0038 | 0.0057 | 0.0098 | 0.0142 | 0.0210 | 0.0279 | 76% |
| Cu–Br | 2.513 | 1 | 0.0043 | 0.0078 | 0.0140 | 0.0206 | 0.0305 | 0.0405 | 70% |
| Cu–Br | 2.552 | 1 | 0.0050 | 0.0097 | 0.0178 | 0.0262 | 0.0390 | 0.0518 | 62% |
| Cu–Br | 2.600 | 1 | 0.0059 | 0.0129 | 0.0241 | 0.0357 | 0.0532 | 0.0708 | 55% |
| Cu–Br | 2.609 | 1 | 0.0065 | 0.0158 | 0.0299 | 0.0444 | 0.0663 | 0.0882 | 53% |
| Cu–Br | 2.617 | 1 | 0.0064 | 0.0153 | 0.0290 | 0.0430 | 0.0642 | 0.0854 | 46% |
| Cu–Br | 2.620 | 1 | 0.0061 | 0.0135 | 0.0253 | 0.0374 | 0.0558 | 0.0743 | 57% |
| Cu–Br | 2.691 | 1 | 0.0110 | 0.0356 | 0.0695 | 0.1038 | 0.1555 | 0.2071 | 46% |
| Cu–Br | 2.703 | 1 | 0.0102 | 0.0323 | 0.0629 | 0.0939 | 0.1405 | 0.1872 | 25% |
| Cu–Br | 3.041 | 1 | 0.0151 | 0.0541 | 0.1065 | 0.1592 | 0.2386 | 0.3179 | 5% |
| Cu–Pd | 2.827 | 1 | 0.0040 | 0.0073 | 0.0133 | 0.0195 | 0.0290 | 0.0385 | 62% |
| Cu–Pd | 2.993 | 1 | 0.0066 | 0.0186 | 0.0358 | 0.0533 | 0.0796 | 0.1060 | 34% |
| Pd–Br | 2.444 | 1 | 0.0017 | 0.0018 | 0.0026 | 0.0035 | 0.0050 | 0.0066 | 91% |
| Pd–Br | 2.444 | 1 | 0.0017 | 0.0018 | 0.0026 | 0.0035 | 0.0051 | 0.0067 | 91% |
| Pd–Br | 2.447 | 1 | 0.0017 | 0.0019 | 0.0027 | 0.0037 | 0.0053 | 0.0069 | 92% |
| Pd–Br | 2.450 | 1 | 0.0017 | 0.0019 | 0.0027 | 0.0037 | 0.0053 | 0.0070 | 90% |
| Pd–Br | 2.456 | 1 | 0.0017 | 0.0019 | 0.0027 | 0.0038 | 0.0054 | 0.0071 | 91% |
| Pd–Br | 2.463 | 1 | 0.0017 | 0.0020 | 0.0029 | 0.0040 | 0.0058 | 0.0076 | 90% |
| Pd–Br | 2.464 | 1 | 0.0017 | 0.0020 | 0.0028 | 0.0039 | 0.0056 | 0.0073 | 90% |
| Pd–Br | 2.467 | 1 | 0.0018 | 0.0021 | 0.0030 | 0.0042 | 0.0061 | 0.0080 | 89% |
| Hg–Br | 2.447 | 1 | 0.0013 | 0.0015 | 0.0021 | 0.0029 | 0.0041 | 0.0054 | 95% |
| Hg–Br | 2.448 | 1 | 0.0013 | 0.0015 | 0.0021 | 0.0029 | 0.0041 | 0.0054 | 95% |
| Hg–Br | 2.475 | 1 | 0.0014 | 0.0016 | 0.0024 | 0.0033 | 0.0048 | 0.0063 | 93% |
| Hg–Br | 2.487 | 1 | 0.0015 | 0.0017 | 0.0026 | 0.0036 | 0.0052 | 0.0068 | 92% |
| Hg–Br | 2.500 | 1 | 0.0016 | 0.0021 | 0.0034 | 0.0047 | 0.0069 | 0.0091 | 91% |
| Hg–Br | 2.503 | 1 | 0.0015 | 0.0020 | 0.0030 | 0.0042 | 0.0062 | 0.0081 | 93% |
| Hg–Br | 2.505 | 1 | 0.0016 | 0.0024 | 0.0038 | 0.0054 | 0.0079 | 0.0105 | 91% |
| Hg–Br | 2.510 | 1 | 0.0016 | 0.0019 | 0.0029 | 0.0041 | 0.0059 | 0.0078 | 91% |
| Hg–Br | 2.574 | 1 | 0.0018 | 0.0027 | 0.0044 | 0.0063 | 0.0092 | 0.0122 | 90% |
| Hg–Br | 2.574 | 1 | 0.0018 | 0.0024 | 0.0039 | 0.0055 | 0.0081 | 0.0107 | 89% |
| Hg–Br | 2.602 | 1 | 0.0019 | 0.0027 | 0.0044 | 0.0064 | 0.0094 | 0.0124 | 91% |
| Hg–Br | 2.610 | 1 | 0.0020 | 0.0029 | 0.0049 | 0.0070 | 0.0103 | 0.0137 | 88% |
| Hg–Br | 2.622 | 1 | 0.0021 | 0.0032 | 0.0055 | 0.0079 | 0.0117 | 0.0155 | 89% |
| Hg–Br | 2.660 | 1 | 0.0024 | 0.0044 | 0.0078 | 0.0115 | 0.0170 | 0.0226 | 87% |
| Hg–Br | 2.689 | 1 | 0.0025 | 0.0046 | 0.0081 | 0.0119 | 0.0177 | 0.0235 | 84% |
| Hg–Br | 2.742 | 1 | 0.0032 | 0.0072 | 0.0133 | 0.0197 | 0.0294 | 0.0391 | 78% |
| Hg–Br | 2.764 | 1 | 0.0033 | 0.0073 | 0.0137 | 0.0202 | 0.0302 | 0.0401 | 78% |
| Hg–Br | 2.807 | 1 | 0.0034 | 0.0079 | 0.0149 | 0.0221 | 0.0329 | 0.0438 | 80% |
| Hg–Br | 2.848 | 1 | 0.0034 | 0.0073 | 0.0137 | 0.0202 | 0.0301 | 0.0401 | 75% |
| Hg–Br | 2.875 | 1 | 0.0033 | 0.0072 | 0.0134 | 0.0198 | 0.0296 | 0.0393 | 70% |
| Hg–Br | 2.916 | 1 | 0.0045 | 0.0116 | 0.0222 | 0.0330 | 0.0494 | 0.0657 | 61% |
| Hg–Br | 2.938 | 1 | 0.0035 | 0.0075 | 0.0139 | 0.0206 | 0.0307 | 0.0408 | 71% |
| Hg–Br | 3.021 | 1 | 0.0037 | 0.0084 | 0.0157 | 0.0233 | 0.0347 | 0.0462 | 68% |
| Hg–Br | 3.118 | 1 | 0.0044 | 0.0115 | 0.0220 | 0.0327 | 0.0488 | 0.0650 | 51% |
| Hg–Br | 3.177 | 1 | 0.0064 | 0.0186 | 0.0362 | 0.0541 | 0.0809 | 0.1078 | 34% |
| Hg–Br | 3.212 | 1 | 0.0064 | 0.0186 | 0.0361 | 0.0538 | 0.0805 | 0.1073 | 34% |

Where a shell is narrow, a measurement sees its thermal σ² and the static variance of its lengths added together. By kind, and split at any gap of over 0.2 Å, these are:

| Pair | Contacts in the primitive cell | Mean length (Å) | Static variance (Å²) | Thermal σ² at 20 K (Å²) | At 300 K | Range of lengths (Å) | Range of σ² at 300 K |
| --- | --- | --- | --- | --- | --- | --- | --- |
| Na–Cu | 5 | 3.617 | 0.0064 | 0.0093 | 0.0504 | 3.523 to 3.710 | 0.0438 to 0.0629 |
| Na–Br | 54 | 2.939 | 0.0042 | 0.0068 | 0.0247 | 2.825 to 3.088 | 0.0150 to 0.0476 |
| Na–Hg from 3.50 Å | 15 | 3.952 | 0.0484 | 0.0074 | 0.0424 | 3.499 to 4.248 | 0.0276 to 0.0767 |
| Na–Hg from 4.50 Å | 2 | 4.521 | 0.0005 | 0.0080 | 0.0502 | 4.498 to 4.543 | 0.0499 to 0.0504 |
| Ca–Br | 6 | 2.878 | 0.0020 | 0.0035 | 0.0098 | 2.813 to 2.936 | 0.0076 to 0.0119 |
| Cu–Cu | 1 | 2.665 | 0.0000 | 0.0054 | 0.0275 | 2.665 to 2.665 | 0.0275 to 0.0275 |
| Cu–Br from 2.36 Å | 35 | 2.478 | 0.0075 | 0.0041 | 0.0205 | 2.360 to 2.703 | 0.0064 to 0.1038 |
| Cu–Br from 3.04 Å | 1 | 3.041 | 0.0000 | 0.0151 | 0.1592 | 3.041 to 3.041 | 0.1592 to 0.1592 |
| Cu–Pd | 2 | 2.910 | 0.0069 | 0.0053 | 0.0364 | 2.827 to 2.993 | 0.0195 to 0.0533 |
| Pd–Br | 8 | 2.454 | 0.0001 | 0.0017 | 0.0038 | 2.444 to 2.467 | 0.0035 to 0.0042 |
| Hg–Br | 26 | 2.716 | 0.0526 | 0.0028 | 0.0157 | 2.447 to 3.212 | 0.0029 to 0.0541 |

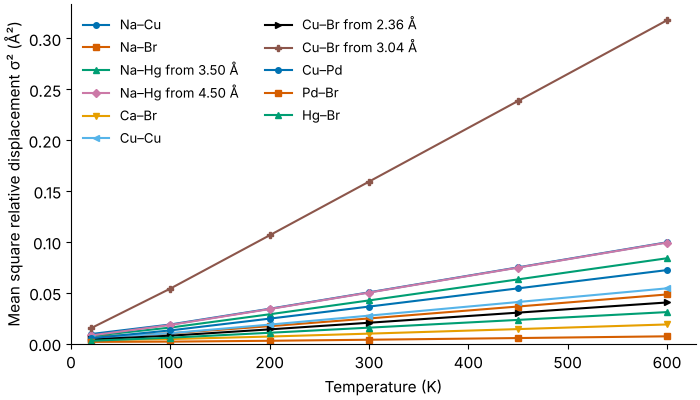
The mean σ² of each kind of near contact in F1. A stiff bond has a small value that rises slowly.

### Pair distribution

Every pair within 13.5 Å adds a Gaussian of variance σ² at its distance. With ρᵢⱼ(r) the pairs of two elements per Å and per atom, each counted from both of its atoms, ρ the atoms per Å³ and w an element's weight, G(r) = Σ wᵢ·wⱼ·ρᵢⱼ(r)/(⟨w⟩²·r) − 4πr·ρ. Here ρ = 1/27.423. For X-rays w is taken as the atomic number, and for neutrons it is the natural element's scattering length in pymatgen's table. At 300 K, in 1/Å²:

| r (Å) | X-rays | neutrons |
| --- | --- | --- |
| 1.20 | −0.55 | −0.55 |
| 1.30 | −0.60 | −0.60 |
| 1.40 | −0.64 | −0.64 |
| 1.50 | −0.69 | −0.69 |
| 1.60 | −0.73 | −0.73 |
| 1.70 | −0.78 | −0.78 |
| 1.80 | −0.82 | −0.82 |
| 1.90 | −0.87 | −0.87 |
| 2.00 | −0.91 | −0.91 |
| 2.10 | −0.94 | −0.93 |
| 2.20 | −0.87 | −0.83 |
| 2.30 | −0.37 | −0.20 |
| 2.40 | 1.39 | 1.37 |
| 2.50 | 2.26 | 1.94 |
| 2.60 | 0.73 | 0.63 |
| 2.70 | 0.08 | 0.09 |
| 2.80 | −0.02 | 0.12 |
| 2.90 | −0.09 | 0.11 |
| 3.00 | −0.39 | −0.23 |
| 3.10 | −0.73 | −0.65 |
| 3.20 | −0.93 | −0.91 |
| 3.30 | −0.92 | −0.95 |
| 3.40 | −0.79 | −0.82 |
| 3.50 | −0.66 | −0.69 |
| 3.60 | −0.49 | −0.51 |
| 3.70 | −0.14 | −0.16 |
| 3.80 | 0.42 | 0.39 |
| 3.90 | 1.03 | 0.98 |
| 4.00 | 1.48 | 1.42 |
| 4.10 | 1.62 | 1.56 |
| 4.20 | 1.42 | 1.40 |
| 4.30 | 1.01 | 1.04 |
| 4.40 | 0.57 | 0.65 |
| 4.50 | 0.22 | 0.33 |
| 4.60 | 0.01 | 0.13 |
| 4.70 | −0.09 | 0.01 |
| 4.80 | −0.12 | −0.04 |
| 4.90 | −0.18 | −0.12 |
| 5.00 | −0.48 | −0.41 |
| 5.10 | −0.76 | −0.70 |
| 5.20 | −0.93 | −0.88 |
| 5.30 | −1.02 | −0.98 |
| 5.40 | −1.06 | −1.02 |
| 5.50 | −1.02 | −0.98 |
| 5.60 | −0.89 | −0.86 |
| 5.70 | −0.67 | −0.65 |
| 5.80 | −0.41 | −0.40 |
| 5.90 | −0.15 | −0.16 |
| 6.00 | 0.06 | 0.05 |
| 6.10 | 0.22 | 0.21 |
| 6.20 | 0.34 | 0.35 |
| 6.30 | 0.44 | 0.47 |
| 6.40 | 0.52 | 0.57 |
| 6.50 | 0.55 | 0.63 |
| 6.60 | 0.54 | 0.62 |
| 6.70 | 0.51 | 0.57 |
| 6.80 | 0.46 | 0.49 |
| 6.90 | 0.39 | 0.39 |
| 7.00 | 0.31 | 0.27 |
| 7.10 | 0.20 | 0.13 |
| 7.20 | 0.04 | −0.05 |
| 7.30 | −0.13 | −0.24 |
| 7.40 | −0.30 | −0.41 |
| 7.50 | −0.42 | −0.53 |
| 7.60 | −0.47 | −0.58 |
| 7.70 | −0.45 | −0.55 |
| 7.80 | −0.36 | −0.45 |
| 7.90 | −0.20 | −0.28 |
| 8.00 | −0.01 | −0.07 |

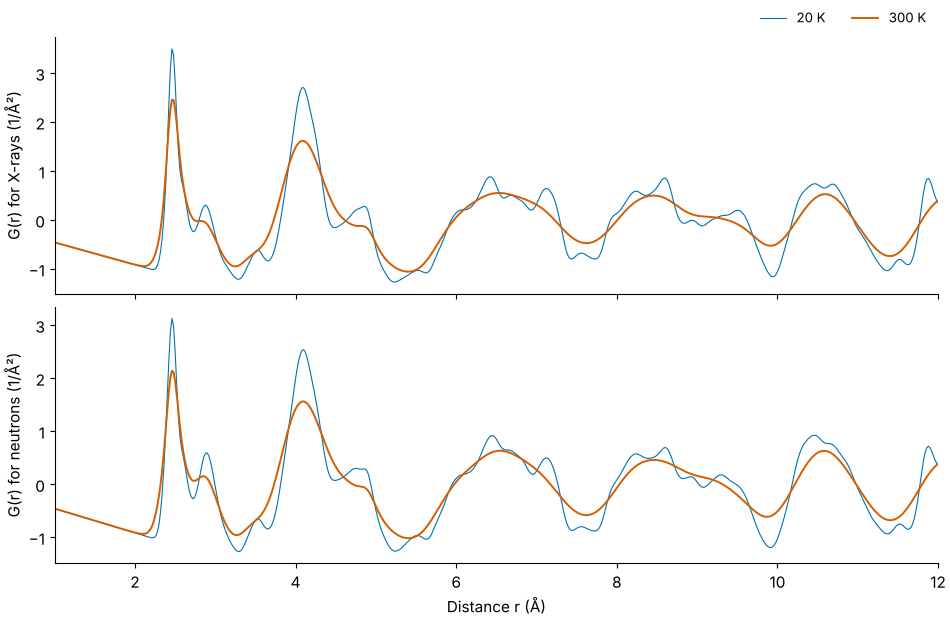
The reduced pair distribution function of F1 at 20 and 300 K, weighted for X-rays and for neutrons. The peaks' widths come from harmonic vibration alone, with no instrument's blur.

### Kinetic energies and isotopes

An atom's kinetic energy K is half of its share of every mode's energy, and its mean force constant is its mass times its mean square angular frequency. K exceeds the classical 3kT/2 by an amount that, when hot, goes as the force constant over the mass, so among one element's sites the stiffest draws the heavy isotopes most. Modes too soft to count elsewhere are given their classical energy here. For a nominal isotope one unit heavier than the element's mean mass m, whether or not it has one, ln β = (K/kT − 3/2)/(m + 1), to first order in the mass. For the first site below at 300 K that is (40.437/25.852 − 1.5)/(22.99 + 1) = 2.68×10⁻³. Between two phases at equilibrium the difference of their 1000 ln β is the vibrational part of the fractionation, per thousand. In the heaviest elements the nucleus's size matters more.

| Element | Atoms | Nearest neighbour (Å) | K at 20 K (meV) | K at 300 K | K at 600 K | Force constant (N/m) | 1000 ln β at 300 K | At 600 K |
| --- | --- | --- | --- | --- | --- | --- | --- | --- |
| Na | 1 | 2.825 | 13.256 | 40.437 | 78.393 | 31 | 2.68 | 0.67 |
| Na | 1 | 2.924 | 12.723 | 40.236 | 78.290 | 27 | 2.35 | 0.59 |
| Na | 1 | 2.844 | 14.309 | 40.662 | 78.506 | 35 | 3.04 | 0.77 |
| Na | 1 | 2.871 | 13.737 | 40.500 | 78.424 | 32 | 2.78 | 0.70 |
| Na | 1 | 2.846 | 13.202 | 40.394 | 78.370 | 30 | 2.61 | 0.66 |
| Na | 1 | 2.887 | 13.096 | 40.351 | 78.349 | 29 | 2.54 | 0.64 |
| Na | 1 | 2.865 | 14.248 | 40.618 | 78.484 | 34 | 2.97 | 0.75 |
| Na | 1 | 2.827 | 13.743 | 40.566 | 78.458 | 33 | 2.88 | 0.73 |
| Na | 1 | 2.854 | 13.780 | 40.507 | 78.427 | 32 | 2.79 | 0.70 |
| Ca | 1 | 2.813 | 17.178 | 41.545 | 78.957 | 89 | 2.61 | 0.66 |
| Cu | 1 | 2.421 | 8.739 | 39.627 | 77.983 | 43 | 0.51 | 0.13 |
| Cu | 1 | 2.395 | 8.755 | 39.635 | 77.988 | 44 | 0.51 | 0.13 |
| Cu | 1 | 2.372 | 9.106 | 39.746 | 78.044 | 49 | 0.58 | 0.15 |
| Cu | 1 | 2.425 | 8.747 | 39.621 | 77.980 | 43 | 0.50 | 0.13 |
| Cu | 1 | 2.423 | 8.852 | 39.611 | 77.975 | 42 | 0.50 | 0.13 |
| Cu | 1 | 2.360 | 9.346 | 39.867 | 78.106 | 56 | 0.65 | 0.16 |
| Cu | 1 | 2.407 | 8.951 | 39.735 | 78.039 | 49 | 0.57 | 0.14 |
| Cu | 1 | 2.384 | 9.224 | 39.711 | 78.026 | 47 | 0.56 | 0.14 |
| Cu | 1 | 2.430 | 8.600 | 39.617 | 77.978 | 43 | 0.50 | 0.13 |
| Br | 1 | 2.495 | 9.904 | 39.769 | 78.054 | 63 | 0.47 | 0.12 |
| Br | 1 | 2.444 | 10.198 | 39.930 | 78.137 | 74 | 0.55 | 0.14 |
| Br | 1 | 2.408 | 11.299 | 40.159 | 78.253 | 89 | 0.66 | 0.17 |
| Br | 1 | 2.503 | 9.745 | 39.878 | 78.111 | 71 | 0.53 | 0.13 |
| Br | 1 | 2.461 | 10.426 | 39.888 | 78.115 | 71 | 0.53 | 0.13 |
| Br | 1 | 2.510 | 9.651 | 39.801 | 78.072 | 66 | 0.49 | 0.12 |
| Br | 1 | 2.444 | 10.416 | 39.981 | 78.163 | 77 | 0.58 | 0.15 |
| Br | 1 | 2.447 | 9.719 | 39.967 | 78.158 | 77 | 0.57 | 0.14 |
| Br | 1 | 2.421 | 10.694 | 39.956 | 78.149 | 75 | 0.56 | 0.14 |
| Br | 1 | 2.464 | 10.040 | 39.843 | 78.093 | 68 | 0.51 | 0.13 |
| Br | 1 | 2.360 | 10.225 | 39.920 | 78.132 | 73 | 0.55 | 0.14 |
| Br | 1 | 2.500 | 9.602 | 39.857 | 78.100 | 69 | 0.52 | 0.13 |
| Br | 1 | 2.395 | 11.380 | 40.181 | 78.265 | 90 | 0.67 | 0.17 |
| Br | 1 | 2.423 | 9.935 | 39.767 | 78.054 | 63 | 0.47 | 0.12 |
| Br | 1 | 2.505 | 9.693 | 39.885 | 78.115 | 71 | 0.53 | 0.13 |
| Br | 1 | 2.411 | 9.711 | 39.848 | 78.096 | 69 | 0.51 | 0.13 |
| Br | 1 | 2.409 | 11.286 | 40.111 | 78.229 | 85 | 0.64 | 0.16 |
| Br | 1 | 2.384 | 10.027 | 39.800 | 78.070 | 65 | 0.49 | 0.12 |
| Br | 1 | 2.475 | 9.705 | 39.904 | 78.125 | 72 | 0.54 | 0.14 |
| Br | 1 | 2.481 | 9.683 | 39.773 | 78.057 | 64 | 0.48 | 0.12 |
| Br | 1 | 2.487 | 9.608 | 39.867 | 78.106 | 70 | 0.52 | 0.13 |
| Br | 1 | 2.397 | 10.988 | 40.006 | 78.175 | 79 | 0.59 | 0.15 |
| Br | 1 | 2.448 | 9.464 | 39.912 | 78.130 | 73 | 0.54 | 0.14 |
| Br | 1 | 2.407 | 10.149 | 39.825 | 78.083 | 67 | 0.50 | 0.13 |
| Br | 1 | 2.501 | 8.563 | 39.490 | 77.914 | 45 | 0.34 | 0.09 |
| Br | 1 | 2.610 | 9.691 | 39.721 | 78.030 | 60 | 0.45 | 0.11 |
| Br | 1 | 2.660 | 9.583 | 39.687 | 78.013 | 58 | 0.43 | 0.11 |
| Br | 1 | 2.372 | 10.073 | 39.899 | 78.121 | 72 | 0.54 | 0.14 |
| Br | 1 | 2.854 | 8.022 | 39.438 | 77.888 | 42 | 0.32 | 0.08 |
| Br | 1 | 2.433 | 9.403 | 39.700 | 78.020 | 59 | 0.44 | 0.11 |
| Br | 1 | 2.495 | 9.944 | 39.812 | 78.076 | 66 | 0.49 | 0.12 |
| Br | 1 | 2.456 | 10.175 | 39.919 | 78.132 | 73 | 0.55 | 0.14 |
| Br | 1 | 2.849 | 8.068 | 39.444 | 77.891 | 42 | 0.32 | 0.08 |
| Br | 1 | 2.450 | 10.382 | 39.905 | 78.123 | 72 | 0.54 | 0.14 |
| Br | 1 | 2.552 | 9.824 | 39.718 | 78.028 | 60 | 0.45 | 0.11 |
| Br | 1 | 2.463 | 10.774 | 40.031 | 78.188 | 80 | 0.60 | 0.15 |
| Pd | 1 | 2.444 | 14.352 | 41.072 | 78.721 | 198 | 0.83 | 0.21 |
| Pd | 1 | 2.447 | 14.236 | 41.046 | 78.708 | 195 | 0.82 | 0.21 |
| Hg | 1 | 2.574 | 6.446 | 39.324 | 77.831 | 88 | 0.10 | 0.03 |
| Hg | 1 | 2.487 | 6.579 | 39.434 | 77.888 | 106 | 0.13 | 0.03 |
| Hg | 1 | 2.475 | 6.662 | 39.453 | 77.898 | 109 | 0.13 | 0.03 |
| Hg | 1 | 2.447 | 7.105 | 39.580 | 77.963 | 130 | 0.15 | 0.04 |
| Hg | 1 | 2.500 | 6.636 | 39.409 | 77.875 | 102 | 0.12 | 0.03 |
| Hg | 1 | 2.574 | 6.472 | 39.316 | 77.827 | 86 | 0.10 | 0.03 |

## Limits

As a test, six supercells were drawn from the harmonic phonons' own distribution of displacements, with zero-point motion. This is the rms force that the harmonic constants miss in them, as a share of the whole, at the first of 100, 300 and 600 K where it passes 40%. The test's supercell is smaller than the phonons', and has harmonic constants of its own. A large share need not shift an element's mean frequency much.

| T (K) | All atoms of F1 | Na | Ca | Cu | Br | Pd | Hg |
| --- | --- | --- | --- | --- | --- | --- | --- |
| 100 | 29% | 30% | 18% | 44% | 29% | 13% | 26% |
| 300 | 53% | 47% | 32% | 77% | 50% | 24% | 44% |

The motion is harmonic, so the peaks are symmetric. These values have no error bar of their own. For these phonons DFT's structure of F1 was relaxed afresh in the learned potential, which changed it by 1.3% in volume and up to 0.62 Å in an atom's place. The phonons are those of the result, which can differ from the search's structure too. In F1 53% of the rms force at 300 K isn't harmonic, so its values at that temperature and above are rough. For Cu in F1 44% of the rms force isn't harmonic at 100 K, so that element's motion is rough from there. No separate long-range electric term is added to the phonons, so the splitting of longitudinal from transverse optical modes is missing at Γ and rough near it. Neutrons are strongly absorbed by natural Hg, and that absorption is left out.
